# Inelastic neutron scattering: Sc2SnI8, polymorph S7

The nominal charges in Sc2SnI8 are Sc +3, Sn +2 and I -1.

The phonons here are calculated in the learned interatomic potential that was used for the structure search.

A neutron that creates a phonon loses that phonon's energy, so the scattering at each momentum transfer Q maps the spectrum. For one mode of angular frequency ω and eigenvector e, the strength is |Σ b·exp(−Q·U·Q/2)·(Q·e)/√m|²·(n + 1)·ħ/(2ω). Σ runs over the primitive cell's N atoms, b is the natural element's coherent scattering length in pymatgen's table, U the atom's mean square displacement, m its mass and n the mode's occupation. The dynamical matrix is taken at Q with the atoms' positions in its phases, so e already holds the phase factor through which the atoms interfere. S(Q, E) is the sum of the strengths in an energy bin, averaged over the directions of Q, and divided by N and by the bin's width. Modes under 0.1 THz are left out.

## Polymorph S7

The phonons are the learned potential's, from a supercell of 1232 atoms. In each of 40 shells of Q, 0.25 1/Å thick, 100 vectors were drawn at random. The table gives S(Q, E) in thousandths of fm² per meV and atom, averaged over ranges of Q in 1/Å. Empty rows are skipped. Below the optical modes the scattering comes from few of the vectors, and is the least sure. Warming fills the low modes, but its thermal factor also weakens every one-phonon line, so the warm spectrum can lie under the cold one at high energies.

| Energy (meV) | 20 K, Q 0 to 2 | 20 K, Q 2 to 4 | 20 K, Q 4 to 6 | 20 K, Q 6 to 8 | 20 K, Q 8 to 10 | 300 K, Q 2 to 10 |
| --- | --- | --- | --- | --- | --- | --- |
| 0.0 to 0.9 | 6.2 | 24.0 | 260.5 | 119.2 | 403.5 | 960.1 |
| 0.9 to 1.7 | 4.2 | 56.5 | 173.4 | 341.2 | 533.8 | 1106.8 |
| 1.7 to 2.6 | 8.8 | 107.5 | 283.8 | 531.9 | 802.6 | 1367.3 |
| 2.6 to 3.5 | 12.5 | 121.7 | 328.8 | 691.4 | 1041.0 | 1366.9 |
| 3.5 to 4.3 | 10.4 | 95.4 | 256.1 | 464.7 | 726.6 | 837.0 |
| 4.3 to 5.2 | 7.0 | 78.0 | 183.9 | 348.2 | 548.1 | 546.9 |
| 5.2 to 6.1 | 8.0 | 79.3 | 203.3 | 359.7 | 562.0 | 499.2 |
| 6.1 to 6.9 | 7.4 | 82.2 | 202.4 | 365.5 | 572.1 | 468.4 |
| 6.9 to 7.8 | 7.0 | 69.8 | 201.6 | 321.9 | 490.3 | 386.6 |
| 7.8 to 8.7 | 6.3 | 59.8 | 171.9 | 280.3 | 421.7 | 302.2 |
| 8.7 to 9.5 | 4.7 | 56.4 | 165.3 | 264.0 | 398.1 | 276.5 |
| 9.5 to 10.4 | 3.5 | 55.7 | 149.2 | 252.5 | 356.3 | 250.8 |
| 10.4 to 11.3 | 3.1 | 25.9 | 70.9 | 132.1 | 205.0 | 113.9 |
| 11.3 to 12.1 | 3.2 | 20.9 | 52.1 | 100.7 | 157.2 | 79.0 |
| 12.1 to 13.0 | 4.3 | 27.3 | 70.5 | 126.2 | 195.7 | 96.6 |
| 13.0 to 13.9 | 2.8 | 15.6 | 42.1 | 77.9 | 116.3 | 52.5 |
| 13.9 to 14.7 | 1.8 | 8.4 | 20.2 | 37.2 | 58.8 | 24.6 |
| 14.7 to 15.6 | 4.6 | 27.4 | 77.5 | 135.0 | 202.5 | 88.1 |
| 15.6 to 16.5 | 2.6 | 12.8 | 32.7 | 63.2 | 99.8 | 37.6 |
| 16.5 to 17.3 | 0.7 | 4.0 | 10.0 | 18.8 | 30.8 | 11.4 |
| 21.7 to 22.5 | 12.6 | 69.5 | 180.8 | 338.5 | 496.9 | 196.5 |
| 22.5 to 23.4 | 1.3 | 5.7 | 19.6 | 33.3 | 54.6 | 20.2 |
| 23.4 to 24.3 | 0.4 | 2.3 | 2.8 | 10.4 | 13.5 | 5.1 |
| 24.3 to 25.1 | 6.9 | 49.3 | 105.8 | 220.0 | 308.8 | 116.6 |
| 25.1 to 26.0 | 5.4 | 33.5 | 83.2 | 142.3 | 217.1 | 79.7 |
| 26.0 to 26.9 | 6.5 | 43.2 | 104.7 | 190.6 | 266.8 | 98.7 |
| 26.9 to 27.7 | 9.1 | 53.6 | 147.0 | 264.6 | 382.0 | 133.4 |
| 27.7 to 28.6 | 4.3 | 26.2 | 66.5 | 128.3 | 183.3 | 64.0 |
| 28.6 to 29.5 | 3.3 | 22.9 | 56.9 | 101.9 | 158.4 | 54.0 |
| 29.5 to 30.3 | 6.2 | 35.4 | 91.8 | 166.9 | 262.1 | 85.4 |
| 30.3 to 31.2 | 8.0 | 51.5 | 139.0 | 226.9 | 368.6 | 120.1 |
| 31.2 to 32.1 | 2.8 | 15.6 | 43.5 | 84.3 | 106.8 | 37.5 |
| 32.1 to 32.9 | 1.8 | 10.3 | 18.6 | 43.2 | 50.7 | 18.0 |
| 32.9 to 33.8 | 0.5 | 2.7 | 7.7 | 10.0 | 20.6 | 5.6 |

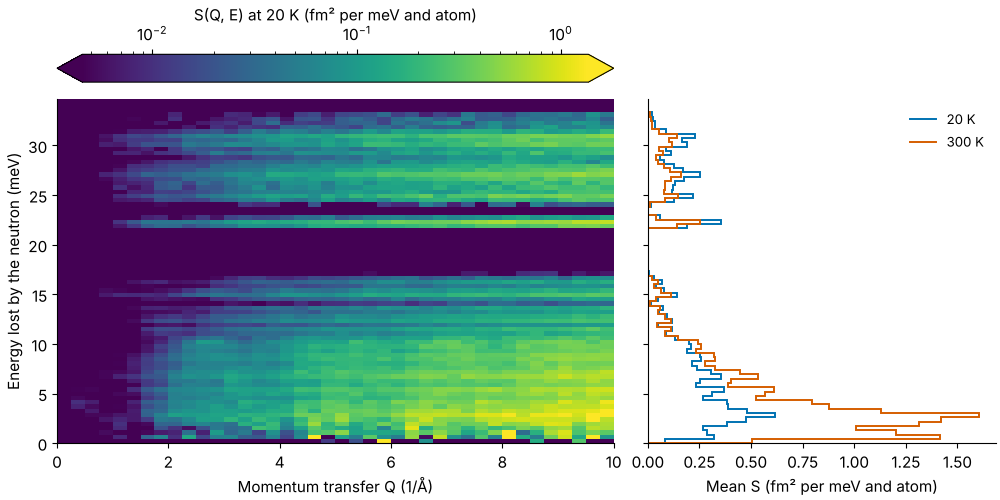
The coherent one-phonon scattering by a powder of S7 at 20 K (left, on a logarithmic scale), and its mean over Q from 2 to 10 1/Å at two temperatures (right). The speckle comes from sampling 100 vectors in each shell of Q.

These are the peaks of the mean spectrum at 20 K. A peak is a bin, 0.43 meV wide, that stands over three combined standard errors above the dip between it and any higher one. The search starts after the first bin that lies wholly above 0.1 THz, and at most the ten highest are listed.

| Energy (meV) | THz | S (fm² per meV and atom) | Standard error of S over ten batches of directions |
| --- | --- | --- | --- |
| 2.8 | 0.68 | 0.6137 | ±0.0172 |
| 5.4 | 1.31 | 0.3681 | ±0.0044 |
| 6.7 | 1.62 | 0.3563 | ±0.0072 |
| 8.4 | 2.04 | 0.2553 | ±0.0043 |
| 9.7 | 2.36 | 0.2093 | ±0.0043 |
| 14.9 | 3.61 | 0.1419 | ±0.0030 |
| 22.3 | 5.39 | 0.3518 | ±0.0094 |
| 24.9 | 6.02 | 0.2170 | ±0.0094 |
| 27.1 | 6.55 | 0.2523 | ±0.0040 |
| 31.0 | 7.49 | 0.2269 | ±0.0061 |

## Limits

As a test, six supercells were drawn from the harmonic phonons' own distribution of displacements, with zero-point motion. This is the rms force that the harmonic constants miss in them, as a share of the whole, at the first of 100, 300 and 600 K where it passes 40%. The test's supercell is smaller than the phonons', and has harmonic constants of its own. A large share need not shift an element's mean frequency much.

| T (K) | All atoms of S7 | Sc | Sn | I |
| --- | --- | --- | --- | --- |
| 600 | 37% | 35% | 43% | 37% |

The bars cover the sampling alone. Incoherent scattering, absorption, scattering by several phonons and the modes' widths are left out, as is which Q and E an instrument can reach. With the force constants interpolated between the supercell's own wave vectors, S7 has imaginary modes down to 0.17i THz, which are left out of any sum that meets them. At q = (0, 1/5, −1/10) in the conventional cell's reciprocal axes, interpolation gives 0.17i THz, and a supercell that holds that wave vector gives 0.19 THz. So that mode is an artefact of the interpolation. For Sn in S7 43% of the rms force isn't harmonic at 600 K, so that element's motion is rough from there. No separate long-range electric term is added to the phonons, so the splitting of longitudinal from transverse optical modes is missing at Γ and rough near it.
